# Isotope shifts of the vibrations: Yb4Pb3Se3N12, polymorph S40

The nominal charges in Yb4Pb3Se3N12 are Yb +3, Pb +4, Se +4 and N -3.

The modes are from r²SCAN+rVV10 with a Hubbard U of 5.48 eV on Yb, in our DFT code. The log of the vibrations tells of the spins and the U. The mode at 9 cm⁻¹ (A) can't be told from zero, as the noise in the force constants is worth up to 11 cm⁻¹ there. Such modes are left out below.

Changing an isotope changes the masses and leaves the force constants alone, so the shifts show which atoms each line belongs to. The dynamical matrix was built again from the force constants that were calculated for the vibrations at Γ, with each of the elements below in turn given another mass, and modes were paired by the overlap of their eigenvectors. A star marks a pair whose squared overlap is under 0.7, where the new mass mixes neighbouring modes and the shift means little. The masses are physical constants.

| Element | Usual mass (amu) | Substituted mass (amu) |
| --- | --- | --- |
| N | 14.007 | 15.000 |
| Se | 78.971 | 81.917 |

| cm⁻¹ | Symmetry | N's share (%), and shift with ¹⁵N (cm⁻¹) | Se's share (%), and shift with ⁸²Se (cm⁻¹) |
| --- | --- | --- | --- |
| 11.2 | A | 7, -0.03 | 13, -0.03 |
| 19.7 | A | 93, -0.62 | 1, 0.00 |
| 21.2 | A | 9, -0.09 | 12, -0.05 |
| 22.8 | A | 90, -0.67 | 1, 0.00 |
| 30.4 | A | 91, -0.94 | 1, -0.01 |
| 32.0 | A | 94, -1.01 | 1, -0.01 |
| 36.3 | A | 9, -0.11 | 6, -0.04 |
| 39.0 | A | 31, -0.51 | 48, -0.35 |
| 40.3 | A | 13, -0.19 | 14, -0.10 |
| 42.6 | A | 40, -0.70 | 17, -0.12 |
| 43.3 | A | 49, -0.70* | 4, -0.03 |
| 44.8 | A | 81, -1.00 | 2, -0.01 |
| 49.2 | A | 5, -0.07 | 0, 0.00 |
| 50.3 | A | 0, -0.01 | 18, -0.17 |
| 57.8 | A | 99, -1.93 | 0, 0.00 |
| 61.0 | A | 89, -1.88 | 4, -0.16* |
| 61.8 | A | 15, -0.07* | 61, -0.61* |
| 62.8 | A | 92, -2.27 | 5, -0.04 |
| 64.6 | A | 97, -1.98 | 2, -0.01 |
| 70.5 | A | 3, 0.05 | 17, -0.21 |
| 72.3 | A | 98, -2.51 | 1, -0.01 |
| 75.5 | A | 74, -2.21 | 2, -0.03 |
| 76.6 | A | 5, -0.18 | 24, -0.33 |
| 77.8 | A | 37, -0.80 | 5, -0.06 |
| 83.0 | A | 85, -2.18 | 1, -0.02 |
| 87.5 | A | 92, -2.82 | 6, -0.16 |
| 90.6 | A | 13, -0.45 | 76, -1.20 |
| 92.6 | A | 99, -3.13 | 1, -0.01 |
| 94.9 | A | 54, -2.56* | 39, -1.03 |
| 95.7 | A | 68, -2.46* | 25, -0.26 |
| 96.0 | A | 89, -3.04 | 6, -0.09 |
| 96.9 | A | 76, -2.87* | 14, -0.20 |
| 97.1 | A | 82, -1.16* | 13, -0.11 |
| 98.6 | A | 0, -0.01 | 90, -1.62 |
| 99.5 | A | 12, -0.25 | 39, -0.69 |
| 101.2 | A | 12, -0.26 | 15, -0.28 |
| 102.4 | A | 0, -0.01 | 68, -1.26 |
| 107.6 | A | 3, -0.10 | 23, -0.46 |
| 124.1 | A | 2, -0.09 | 14, -0.31 |
| 144.7 | A | 0, -0.02 | 1, -0.01 |
| 147.6 | A | 1, -0.05 | 48, -1.28 |
| 148.0 | A | 1, -0.06 | 0, 0.00 |
| 149.4 | A | 0, -0.02 | 43, -1.14 |
| 163.4 | A | 1, -0.07 | 0, -0.01 |
| 169.0 | A | 0, -0.01 | 0, 0.00 |
| 183.7 | A | 1, -0.04 | 74, -2.44 |
| 304.0 | A | 94, -9.63 | 0, -0.02 |
| 323.6 | A | 96, -10.42 | 1, -0.05 |
| 375.6 | A | 95, -11.96 | 1, -0.04 |
| 381.7 | A | 95, -12.13 | 0, -0.03 |
| 406.8 | A | 98, -13.48 | 0, -0.02 |
| 416.0 | A | 100, -13.94 | 0, -0.03 |
| 422.7 | A | 100, -14.17 | 0, 0.00 |
| 430.6 | A | 100, -14.44 | 0, -0.01 |
| 441.7 | A | 98, -14.64 | 1, -0.04 |
| 456.9 | A | 98, -15.14 | 0, 0.00 |
| 496.5 | A | 95, -15.79 | 0, 0.00 |
| 527.7 | A | 95, -16.92 | 0, 0.00 |
| 2397.3 | A | 100, -80.72 | 0, 0.00 |
| 2397.5 | A | 100, -80.72 | 0, 0.00 |
| 2411.3 | A | 100, -81.19 | 0, 0.00 |
| 2412.5 | A | 100, -81.23 | 0, 0.00 |

For a small change of mass, or a mode that the element dominates, and unless the mode mixes with a near one of its own symmetry, a shift is close to ω[√(1 − s(1 − m/m′)) − 1], where m and m′ are the two masses and s is the element's share of the kinetic energy. That is exact for a diatomic molecule, and for any mode to first order in the change of mass. For the mode at 2412 cm⁻¹ (A) with ¹⁵N that is 2412.5 × [√(1 − 1.000 × 0.0662) − 1] = -81.23 cm⁻¹, against -81.23 from the whole matrix. The shifts are harmonic, and leave out the change of volume and the disorder of a mixture of isotopes.

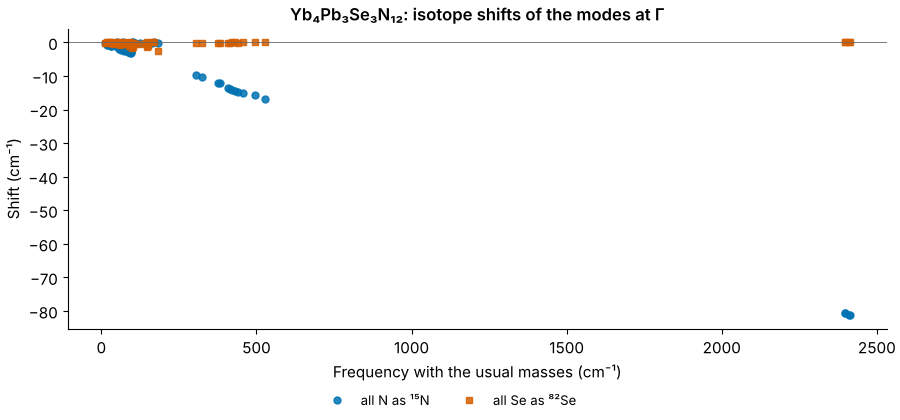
How far each real mode at Γ of polymorph S40 of Yb4Pb3Se3N12 moves when all atoms of one element are given another isotope's mass.
